# Phonon polaritons: CsAlSnAs2, polymorph F1

The nominal charges in CsAlSnAs2 are Cs +1, Al +3, Sn +2 and As -3.

## Ordering F1-1 (C2/m)

It stands for 84% of the polymorph at 300 K. Its modes are its own, so what follows isn't averaged with other orderings.

The modes are from r²SCAN+rVV10, and the response to a field from r²SCAN, in our DFT code.

Light and a polar vibration of the same frequency mix into a phonon polariton. Its wave vector is k = 2πν√ε(ν), where ε(ν) is ε∞ plus each mode's S/(ν₀² − ν²). The strengths S follow from the Born charges and the modes, and are printed in the log of the infrared spectrum.

With ε∞ of 6.369, 8.897 and 8.717 along x, y and z, and without damping, these give the following. A dash marks a negative permittivity, at which no wave travels. Only the diagonal is used, which is approximate in a crystal of this low symmetry.

| cm⁻¹ | ε xx | ε yy | ε zz | k/2π along x, y, z's fields (cm⁻¹) |
| --- | --- | --- | --- | --- |
| 5.4 | 10.75 | 11.98 | 12.23 | 18 19 19 |
| 10.4 | 10.87 | 12.04 | 12.27 | 34 36 36 |
| 15.4 | 11.08 | 12.15 | 12.34 | 51 54 54 |
| 20.4 | 11.44 | 12.37 | 12.45 | 69 72 72 |
| 25.4 | 12.06 | 12.88 | 12.64 | 88 91 90 |
| 30.4 | 13.27 | 16.47 | 12.97 | 111 123 109 |
| 35.4 | 17.05 | 10.87 | 13.94 | 146 117 132 |
| 40.4 | 10.81 | 11.17 | 11.85 | 133 135 139 |
| 45.4 | -0.77 | 12.22 | 11.39 | – 159 153 |
| 50.4 | 11.38 | 13.97 | 14.72 | 170 188 193 |
| 55.4 | -13.88 | -2.56 | 6.78 | – – 144 |
| 60.4 | -0.33 | 2.45 | 2.48 | – 95 95 |
| 65.4 | 8.20 | 10.17 | 11.72 | 187 209 224 |
| 70.4 | 19.67 | 13.73 | 18.18 | 312 261 300 |
| 75.4 | 7.30 | 9.31 | 11.32 | 204 230 254 |
| 80.4 | 12.08 | 10.25 | 14.06 | 279 257 301 |
| 85.4 | -33.26 | 10.68 | -14.13 | – 279 – |
| 90.4 | 6.46 | 11.14 | 9.00 | 230 302 271 |
| 95.4 | -10.84 | 13.83 | 8.05 | – 355 271 |
| 100.4 | 2.28 | 10.02 | 10.36 | 152 318 323 |
| 105.4 | 4.17 | 10.63 | 11.05 | 215 344 350 |
| 110.4 | 5.10 | 10.89 | 11.61 | 249 364 376 |
| 115.4 | 5.78 | 11.08 | 12.23 | 277 384 404 |
| 120.4 | 6.63 | 11.25 | 13.17 | 310 404 437 |
| 125.4 | 5.40 | 11.41 | 13.44 | 291 424 460 |
| 130.4 | 7.05 | 11.59 | 17.05 | 346 444 538 |
| 135.4 | 33.12 | 11.78 | 147.84 | 779 465 1646 |
| 140.4 | 5.20 | 11.99 | 5.04 | 320 486 315 |
| 145.4 | 6.16 | 12.24 | 8.76 | 361 509 430 |
| 150.4 | 6.81 | 12.54 | 10.32 | 392 533 483 |
| 155.4 | 8.24 | 12.92 | 11.79 | 446 559 534 |
| 160.4 | 3.79 | 13.42 | 10.70 | 312 588 525 |
| 165.4 | 6.04 | 14.11 | 12.63 | 407 621 588 |
| 170.4 | 6.66 | 15.13 | 14.37 | 440 663 646 |
| 175.4 | 7.24 | 16.86 | 17.58 | 472 720 735 |
| 180.4 | 8.53 | 20.60 | 29.63 | 527 819 982 |
| 185.4 | 4.73 | 8.47 | -23.33 | 403 540 – |
| 190.4 | 1.80 | 2363.20 | -1.52 | 255 9256 – |
| 195.4 | 6.99 | -7.43 | 6.34 | 517 – 492 |
| 200.4 | 8.39 | 1.54 | 9.52 | 580 249 618 |
| 205.4 | 13.48 | 4.60 | 16.90 | 754 441 845 |
| 210.4 | 0.84 | 6.18 | 1.85 | 193 523 286 |
| 215.4 | 7.58 | 7.17 | 13.55 | 593 577 793 |
| 220.4 | 2.55 | 7.86 | 0.80 | 352 618 197 |
| 225.4 | 4.51 | 8.40 | 5.17 | 479 653 512 |
| 230.4 | 5.14 | 8.84 | 6.53 | 522 685 589 |
| 235.4 | 5.49 | 9.23 | 7.32 | 552 715 637 |
| 240.4 | 5.74 | 9.58 | 7.89 | 576 744 675 |
| 245.4 | 5.94 | 9.93 | 8.37 | 598 773 710 |
| 250.4 | 6.11 | 10.28 | 8.80 | 619 803 743 |
| 255.4 | 6.27 | 10.66 | 9.23 | 640 834 776 |
| 260.4 | 6.43 | 11.08 | 9.68 | 661 867 810 |
| 265.4 | 6.61 | 11.58 | 10.21 | 682 903 848 |
| 270.4 | 6.82 | 12.22 | 10.87 | 706 945 892 |
| 275.4 | 7.10 | 13.08 | 11.80 | 734 996 946 |
| 280.4 | 7.52 | 14.37 | 13.28 | 769 1063 1022 |
| 285.4 | 8.34 | 16.63 | 16.25 | 824 1164 1151 |
| 290.4 | 10.97 | 22.08 | 26.01 | 962 1364 1481 |
| 295.4 | -18.99 | 61.98 | -86.90 | – 2326 – |
| 300.4 | 2.93 | -11.15 | -4.53 | 514 – – |
| 305.4 | 4.60 | 2.53 | 1.59 | 655 486 385 |
| 310.4 | 5.29 | 6.96 | 3.94 | 714 819 616 |
| 315.4 | 5.75 | 10.54 | 5.29 | 756 1024 725 |
| 320.4 | 6.30 | 17.17 | 6.50 | 804 1327 817 |
| 325.4 | 2.27 | 156.00 | 1.16 | 490 4064 350 |
| 330.4 | 5.71 | -7.86 | 6.15 | 790 – 819 |
| 335.4 | 6.12 | -0.14 | 6.83 | 830 – 877 |
| 340.4 | 6.45 | 2.42 | 7.33 | 865 530 922 |
| 345.4 | 6.86 | 3.76 | 7.82 | 904 670 966 |
| 350.4 | 7.56 | 4.60 | 8.46 | 963 751 1019 |
| 355.4 | 9.69 | 5.18 | 9.65 | 1106 809 1104 |
| 360.4 | -5.07 | 5.62 | 8.74 | – 854 1065 |
| 365.4 | 26.84 | 5.95 | 80.92 | 1893 892 3287 |
| 370.4 | 3.26 | 6.23 | 2.56 | 668 924 592 |
| 375.4 | 4.38 | 6.45 | 5.03 | 785 953 842 |
| 380.4 | 4.83 | 6.64 | 5.88 | 836 980 923 |
| 385.4 | 5.08 | 6.80 | 6.34 | 869 1005 970 |
| 390.4 | 5.25 | 6.94 | 6.63 | 895 1029 1005 |
| 395.4 | 5.38 | 7.07 | 6.85 | 917 1051 1034 |
| 400.4 | 5.47 | 7.18 | 7.01 | 937 1073 1060 |
| 405.4 | 5.55 | 7.27 | 7.14 | 955 1093 1083 |
| 410.4 | 5.61 | 7.36 | 7.25 | 972 1113 1105 |
| 415.4 | 5.66 | 7.44 | 7.34 | 988 1133 1125 |
| 420.4 | 5.71 | 7.51 | 7.42 | 1004 1152 1145 |
| 425.4 | 5.74 | 7.57 | 7.49 | 1020 1171 1164 |
| 430.4 | 5.78 | 7.63 | 7.55 | 1035 1189 1183 |
| 435.4 | 5.81 | 7.69 | 7.61 | 1049 1207 1201 |
| 440.4 | 5.84 | 7.74 | 7.66 | 1064 1225 1219 |
| 445.4 | 5.86 | 7.79 | 7.70 | 1078 1243 1236 |
| 450.4 | 5.88 | 7.83 | 7.75 | 1092 1260 1253 |
| 455.4 | 5.90 | 7.87 | 7.78 | 1106 1278 1271 |
| 460.4 | 5.92 | 7.91 | 7.82 | 1120 1295 1287 |

Where some of the whole tensor's principal values are negative and others positive the crystal is hyperbolic, and guides light on cones. These are the ranges over which the number of negative values stays the same, leaving out those narrower than 3 cm⁻¹:

| From (cm⁻¹) | To (cm⁻¹) | Signs |
| --- | --- | --- |
| 136 | 139 | one principal value negative |
| 185 | 189 | one principal value negative |
| 191 | 199 | one principal value negative |
| 208 | 212 | one principal value negative |
| 217 | 221 | one principal value negative |
| 297 | 304 | two negative |
| 326 | 336 | one principal value negative |
| 366 | 370 | one principal value negative |

A flat face binds a surface polariton near where ε rises through −1, and a small sphere resonates where it rises through −2. Taking each axis as if it were isotropic, and leaving out crossings that lie within 1 cm⁻¹ of a mode with strength along that axis:

| Axis | ε = −1 (cm⁻¹) | ε = −2 (cm⁻¹) |
| --- | --- | --- |
| x | 45, 72, 97, 210, 219, 297, 361, 367 | 45, 97, 210, 218, 297, 361, 367 |
| y | 198, 303, 334 | 198, 303, 333 |
| z | 86, 138, 188, 210, 220, 303, 368 | 86, 138, 188, 210, 219, 302, 368 |

With a break of under 0.5 cm⁻¹ taken as none, the widest band in which ε is under −1 is 94.2–97.4 cm⁻¹ along x, 325.8–334.4 cm⁻¹ along y and 294.6–302.5 cm⁻¹ along z. Such a band can end within 1 cm⁻¹ of a mode, and so at a crossing that the table leaves out.

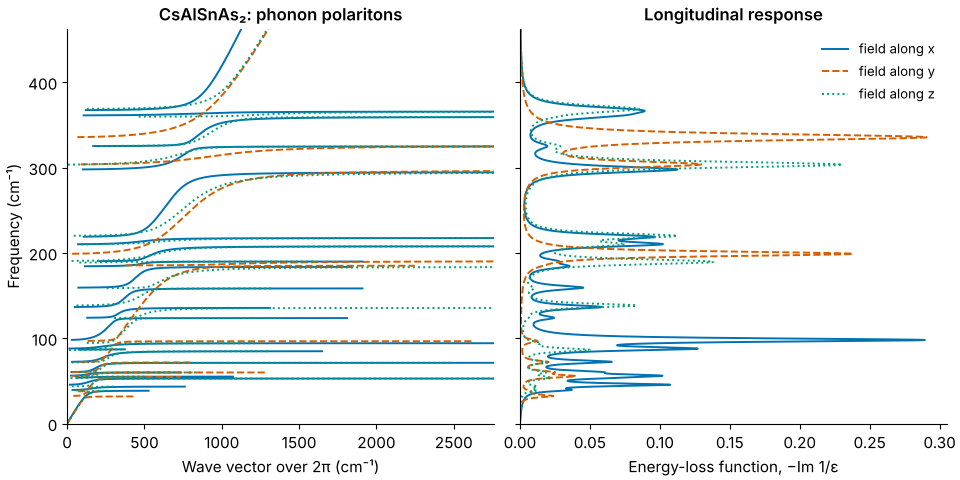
Left: the dispersion of light in ordering F1-1 (C2/m), without damping, for a field along each Cartesian axis. No wave travels where a curve is missing. Right: the energy-loss function with the assumed widths, which peaks at the longitudinal frequencies.

The widest ranges over which it is hyperbolic without a break, on a grid with steps of 0.08 cm⁻¹, are 295–305, 326–336 and 190–199 cm⁻¹.

## Ordering F1-3 (P1)

It stands for 16% of the polymorph at 300 K. Its modes are its own, so what follows isn't averaged with other orderings.

The modes are from r²SCAN+rVV10, and the response to a field from r²SCAN, in our DFT code.

Light and a polar vibration of the same frequency mix into a phonon polariton. Its wave vector is k = 2πν√ε(ν), where ε(ν) is ε∞ plus each mode's S/(ν₀² − ν²). The strengths S follow from the Born charges and the modes, and are printed in the log of the infrared spectrum.

With ε∞ of 8.957, 6.420 and 8.601 along x, y and z, and without damping, these give the following. A dash marks a negative permittivity, at which no wave travels. Only the diagonal is used, which is approximate in a crystal of this low symmetry.

| cm⁻¹ | ε xx | ε yy | ε zz | k/2π along x, y, z's fields (cm⁻¹) |
| --- | --- | --- | --- | --- |
| 5.4 | 12.09 | 10.93 | 12.10 | 19 18 19 |
| 10.4 | 12.15 | 11.06 | 12.14 | 36 35 36 |
| 15.4 | 12.27 | 11.29 | 12.21 | 54 52 54 |
| 20.4 | 12.50 | 11.69 | 12.32 | 72 70 72 |
| 25.4 | 13.07 | 12.40 | 12.50 | 92 89 90 |
| 30.4 | 16.60 | 13.79 | 12.81 | 124 113 109 |
| 35.4 | 11.28 | 16.40 | 13.61 | 119 143 131 |
| 40.4 | 11.35 | 13.22 | 12.01 | 136 147 140 |
| 45.4 | 12.45 | 0.58 | 11.50 | 160 35 154 |
| 50.4 | 14.52 | 12.31 | 15.34 | 192 177 197 |
| 55.4 | 223.90 | -1.42 | 11.99 | 829 – 192 |
| 60.4 | -5.87 | 5.34 | 9.29 | – 140 184 |
| 65.4 | 10.29 | 8.90 | 11.86 | 210 195 225 |
| 70.4 | 14.74 | 14.79 | 16.76 | 270 271 288 |
| 75.4 | 9.44 | 6.71 | 10.70 | 232 195 247 |
| 80.4 | 10.98 | 12.11 | 13.65 | 266 280 297 |
| 85.4 | 10.59 | 8.77 | 21.64 | 278 253 397 |
| 90.4 | 12.06 | 5.52 | 9.54 | 314 212 279 |
| 95.4 | 10.92 | -0.75 | 8.48 | 315 – 278 |
| 100.4 | 10.69 | -10.33 | 10.11 | 328 – 319 |
| 105.4 | 11.00 | 2.89 | 11.26 | 350 179 354 |
| 110.4 | 11.18 | 4.72 | 11.07 | 369 240 367 |
| 115.4 | 11.30 | 5.61 | 11.80 | 388 273 396 |
| 120.4 | 11.54 | 6.57 | 12.67 | 409 309 429 |
| 125.4 | 11.83 | 5.93 | 13.61 | 431 305 463 |
| 130.4 | 43.91 | 8.00 | 16.66 | 864 369 532 |
| 135.4 | 7.85 | 32.44 | 124.99 | 379 771 1514 |
| 140.4 | 11.73 | 5.17 | 5.67 | 481 319 334 |
| 145.4 | 12.13 | 5.31 | 8.83 | 506 335 432 |
| 150.4 | 12.50 | 6.43 | 10.72 | 532 381 492 |
| 155.4 | 12.91 | 7.27 | 12.64 | 558 419 552 |
| 160.4 | 13.44 | -1.45 | -4.41 | 588 – – |
| 165.4 | 14.17 | 5.84 | 10.20 | 623 400 528 |
| 170.4 | 15.27 | 6.72 | 12.91 | 666 442 612 |
| 175.4 | 17.24 | 7.37 | 19.54 | 728 476 775 |
| 180.4 | 22.88 | 26.72 | 63.34 | 863 933 1436 |
| 185.4 | -207.45 | -19.24 | -168.52 | – – – |
| 190.4 | 107.62 | 6.87 | -5.34 | 1975 499 – |
| 195.4 | 1.01 | 6.69 | 5.36 | 197 505 452 |
| 200.4 | 7.64 | 8.65 | 11.06 | 554 589 666 |
| 205.4 | 4.45 | 7.12 | 5.04 | 433 548 461 |
| 210.4 | 1.10 | 4.45 | 8.78 | 221 444 624 |
| 215.4 | 6.49 | -2.37 | -14.40 | 549 – – |
| 220.4 | 7.55 | -6.11 | 4.01 | 606 – 441 |
| 225.4 | 8.23 | 3.96 | 5.97 | 646 449 551 |
| 230.4 | 8.73 | 4.95 | 6.90 | 681 513 605 |
| 235.4 | 9.16 | 5.42 | 7.53 | 712 548 646 |
| 240.4 | 9.54 | 5.72 | 8.02 | 743 575 681 |
| 245.4 | 9.90 | 5.94 | 8.45 | 772 598 713 |
| 250.4 | 10.27 | 6.13 | 8.85 | 803 620 745 |
| 255.4 | 10.66 | 6.30 | 9.26 | 834 641 777 |
| 260.4 | 11.10 | 6.47 | 9.71 | 868 662 811 |
| 265.4 | 11.63 | 6.66 | 10.24 | 905 685 849 |
| 270.4 | 12.30 | 6.88 | 10.91 | 948 709 893 |
| 275.4 | 13.14 | 7.18 | 11.86 | 998 738 948 |
| 280.4 | 14.50 | 7.61 | 13.20 | 1068 774 1019 |
| 285.4 | 16.89 | 8.52 | 16.41 | 1173 833 1156 |
| 290.4 | 22.72 | 11.49 | 26.93 | 1384 984 1507 |
| 295.4 | 68.26 | -5.23 | -29.06 | 2441 – – |
| 300.4 | -10.95 | 2.80 | -4.47 | – 503 – |
| 305.4 | -0.04 | 4.53 | 1.62 | – 650 389 |
| 310.4 | 5.39 | 5.24 | 4.03 | 720 711 623 |
| 315.4 | 8.77 | 5.78 | 5.68 | 934 759 752 |
| 320.4 | 15.92 | 5.25 | 3.28 | 1278 734 580 |
| 325.4 | 2.31 | 5.63 | 6.02 | 495 772 799 |
| 330.4 | 39.99 | 6.09 | 6.37 | 2089 815 834 |
| 335.4 | -5.54 | 5.97 | 6.54 | – 820 858 |
| 340.4 | 2.00 | 6.48 | 7.48 | 481 866 931 |
| 345.4 | 3.40 | 6.87 | 8.18 | 637 905 988 |
| 350.4 | 4.49 | 7.67 | 9.87 | 743 971 1101 |
| 355.4 | 5.20 | 9.69 | 9.87 | 810 1106 1116 |
| 360.4 | 5.60 | -4.23 | 3.43 | 853 – 668 |
| 365.4 | 5.98 | -26.06 | -42.76 | 894 – – |
| 370.4 | 6.27 | 3.83 | 4.70 | 928 725 803 |
| 375.4 | 6.51 | 4.65 | 5.76 | 958 809 901 |
| 380.4 | 6.70 | 5.01 | 6.23 | 985 852 950 |
| 385.4 | 6.87 | 5.23 | 6.53 | 1010 881 985 |
| 390.4 | 7.01 | 5.38 | 6.73 | 1034 905 1013 |
| 395.4 | 7.13 | 5.49 | 6.89 | 1056 926 1038 |
| 400.4 | 7.24 | 5.57 | 7.02 | 1078 945 1061 |
| 405.4 | 7.34 | 5.64 | 7.13 | 1098 963 1082 |
| 410.4 | 7.43 | 5.69 | 7.22 | 1118 979 1103 |
| 415.4 | 7.51 | 5.74 | 7.30 | 1138 995 1122 |
| 420.4 | 7.58 | 5.78 | 7.37 | 1157 1011 1141 |
| 425.4 | 7.64 | 5.82 | 7.43 | 1176 1026 1160 |
| 430.4 | 7.70 | 5.85 | 7.49 | 1194 1041 1178 |
| 435.4 | 7.76 | 5.88 | 7.54 | 1213 1056 1195 |
| 440.4 | 7.81 | 5.90 | 7.58 | 1231 1070 1213 |
| 445.4 | 7.85 | 5.93 | 7.63 | 1248 1084 1230 |
| 450.4 | 7.90 | 5.95 | 7.66 | 1266 1098 1247 |
| 455.4 | 7.94 | 5.97 | 7.70 | 1283 1112 1264 |

Where some of the whole tensor's principal values are negative and others positive the crystal is hyperbolic, and guides light on cones. These are the ranges over which the number of negative values stays the same, leaving out those narrower than 3 cm⁻¹:

| From (cm⁻¹) | To (cm⁻¹) | Signs |
| --- | --- | --- |
| 297 | 302 | two negative |
| 334 | 338 | one principal value negative |

A flat face binds a surface polariton near where ε rises through −1, and a small sphere resonates where it rises through −2. Taking each axis as if it were isotropic, and leaving out crossings that lie within 1 cm⁻¹ of a mode with strength along that axis:

| Axis | ε = −1 (cm⁻¹) | ε = −2 (cm⁻¹) |
| --- | --- | --- |
| x | 302, 305, 325, 337 | 302, 305, 325, 337 |
| y | 95, 221, 361 | 221, 361 |
| z | 138, 217, 366 | 138, 217, 302 |

With a break of under 0.5 cm⁻¹ taken as none, the widest band in which ε is under −1 is 331.3–337.4 cm⁻¹ along x, 294.4–297.5 cm⁻¹ along y and 294.4–302.5 cm⁻¹ along z. Such a band can end within 1 cm⁻¹ of a mode, and so at a crossing that the table leaves out.

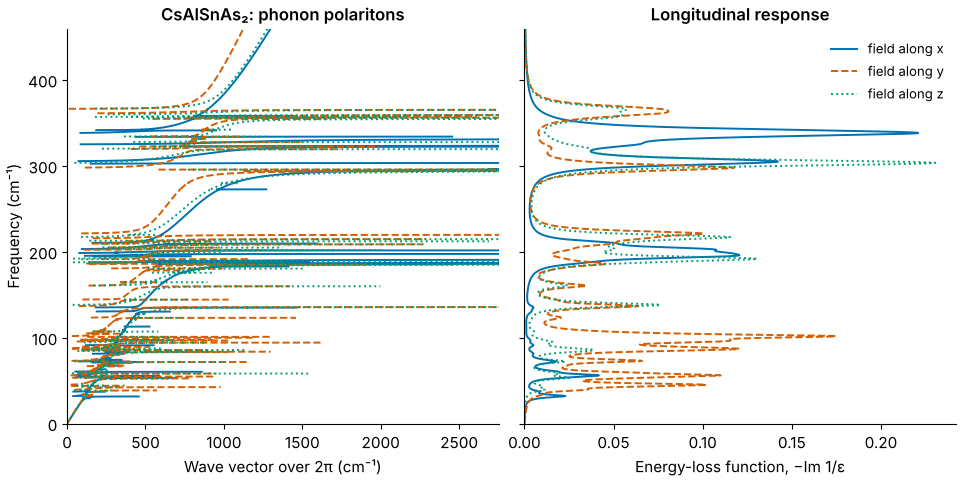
Left: the dispersion of light in ordering F1-3 (P1), without damping, for a field along each Cartesian axis. No wave travels where a curve is missing. Right: the energy-loss function with the assumed widths, which peaks at the longitudinal frequencies.

The widest ranges over which it is hyperbolic without a break, on a grid with steps of 0.08 cm⁻¹, are 296–305, 189–194 and 334–338 cm⁻¹.
